# Band edges against the vacuum: Mg5Sn4O2F14, polymorph F1

The nominal charges in Mg5Sn4O2F14 are Mg +2, Sn +2, O -2 and F -1.

## Set-up

The slabs are cut from F1-1, the ordering of polymorph F1 that stands for the most weight at 300 K, 87%. The slabs are those of the surface energies, with the same indices.

A crystal's levels have no zero of their own, so a slab ties them to the vacuum. A thin slab's own levels are moved by its faces and by confinement, so the crystal's edges are carried into it instead, by the potential at the cores of the atoms in its middle. The ionisation energy runs from the valence top to the vacuum, and the electron affinity from the conduction bottom. Both depend on the face, through its dipole.

## The crystal

In r²SCAN+rVV10 on a 4×3×2 mesh, VASP printed the potential at each atom's core, and the levels at the k-points of the two edges:

```
 average (electrostatic) potential at core
       1-120.9230       2-120.9020       3-120.8713       4-120.7946       5-120.1755
       6-120.1148       7-119.8935       8-119.9040       9-120.0287      10-119.8719
      11-119.6824      12-119.7287      13-119.2280      14-119.4144      15-119.4586
      16-119.0965      17-119.6439      18-120.0868      19-119.8745      20-119.8994
      21-120.0798      22-119.8670      23-120.1603      24-120.2099      25-118.6013
      26-119.5740      27-120.0814      28-119.6936      29-119.3028      30-119.2838
      31-119.6528      32-119.6324      33 -41.0125      34 -40.9991      35 -40.9614
      36 -40.9318      37 -41.0413      38 -41.0155      39 -40.2643      40 -40.2719
      41 -40.6162      42 -40.2368      43 -82.5308      44 -82.5513      45 -82.9811
      46 -82.9524      47 -82.5783      48 -82.5125      49 -82.3859      50 -82.4034

 k-point     8 :       0.0000    0.0000    0.5000
  band No.  band energies     occupation 
    174       2.0756      2.00000
    175       2.1827      2.00000
    176       2.7082      2.00000
    177       5.1247      0.00000
    178       5.8812      0.00000
    179       6.0556      0.00000

 k-point     4 :       0.0000    0.3333    0.0000
  band No.  band energies     occupation 
    174       2.1695      2.00000
    175       2.3499      2.00000
    176       2.6296      2.00000
    177       5.1223      0.00000
    178       5.9958      0.00000
    179       6.2058      0.00000
```

The highest filled level is 2.708 eV and the lowest empty one 5.122, on the crystal's own zero. The band structure of this state, which has more k-points and is given with its DFT results, found its top 0.000 eV above the mesh's, so at 2.708 eV, and a gap of 2.415.

## The (001) face

The slab has 50 atoms in 1 repeat of the crystal, and as cut is 11.9 Å thick. No thicker one was run in DFT.

This is VASP's electrostatic energy of an electron, averaged over planes, on the slab's own zero. Each pair is a height above the slab's middle in Å and the energy in eV.

```
−12.61 3.360; −12.11 3.360; −11.61 3.361; −11.11 3.361; −10.61 3.361; −10.11 3.362; −9.61 3.363; −9.11 3.364; −8.61 3.365; −8.11 3.366; −7.61 3.365; −7.11 3.345; −6.61 3.194; −6.11 2.066; −5.61 −3.541; −5.11 −5.640; −4.61 −7.735; −4.11 −8.604; −3.61 −8.040; −3.11 −3.375; −2.61 0.488; −2.11 −0.272; −1.61 −4.168; −1.11 −6.916; −0.61 −10.086; −0.11 −2.706; 0.39 0.372; 0.89 −4.167; 1.39 −3.968; 1.89 −8.583; 2.39 −7.427; 2.89 −3.572; 3.39 −3.918; 3.89 0.264; 4.39 −4.873; 4.89 −7.846; 5.39 −4.550; 5.89 −3.278; 6.39 2.874; 6.89 4.503; 7.39 4.760; 7.89 4.809; 8.39 4.822; 8.89 4.827; 9.39 4.830; 9.89 4.832; 10.39 4.833; 10.89 4.833; 11.39 4.834; 11.89 4.834; 12.39 4.834
```

The vacuum level, read 1.5 Å from the cell's edge, is 3.360 eV below the slab and 4.834 above it. It changes by 0.001 eV over the next 0.7 Å inward.

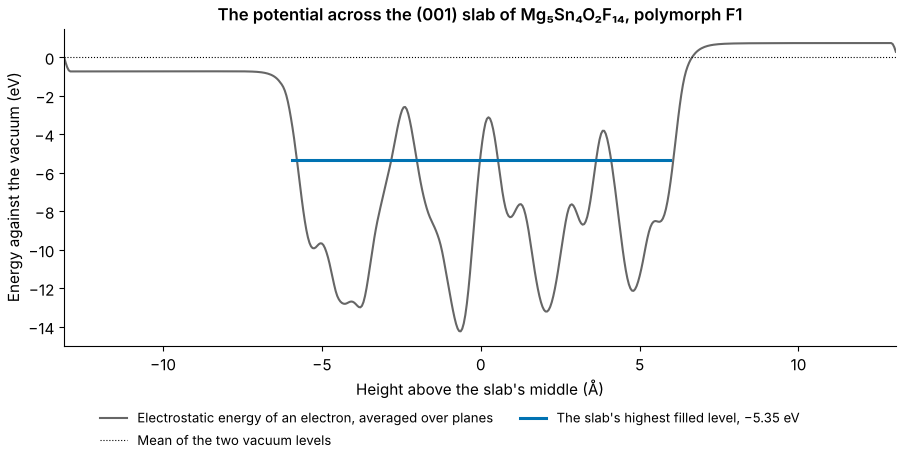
The potential across the (001) slab in r²SCAN+rVV10, with the slab's own highest filled level. The step at the cell's edge is the dipole correction.

VASP printed the potential at each atom's core, and the levels at the k-points of the slab's highest filled one and its lowest empty one:

```
 average (electrostatic) potential at core
       1-124.8886       2-124.9274       3-124.6279       4-124.6220       5-124.4254
       6-124.4278       7-124.2747       8-124.2685       9-124.5512      10-124.5440
      11-124.7810      12-124.7820      13-124.8315      14-124.8099      15-124.4027
      16-124.3924      17-123.9496      18-123.9437      19-123.8234      20-123.7925
      21-123.8490      22-123.7952      23-123.2454      24-123.4387      25-123.5767
      26-123.5997      27-123.1026      28-123.1839      29-123.1152      30-122.4449
      31-122.3258      32-122.3604      33 -45.8522      34 -45.8453      35 -45.8488
      36 -45.8385      37 -45.7092      38 -45.7089      39 -44.4868      40 -44.4944
      41 -43.8436      42 -44.0776      43 -87.0957      44 -87.0723      45 -86.5354
      46 -86.4641      47 -86.3559      48 -86.3459      49 -86.3830      50 -86.4717

 k-point     1 :       0.0000    0.0000    0.0000
  band No.  band energies     occupation 
    174      -1.9611      2.00000
    175      -1.8977      2.00000
    176      -1.2496      2.00000
    177       0.9899      0.00000
    178       1.7709      0.00000
    179       1.8871      0.00000

 k-point     4 :       0.0000    0.5000    0.0000
  band No.  band energies     occupation 
    174      -1.9729      2.00000
    175      -1.4840      2.00000
    176      -1.3863      2.00000
    177       0.9868      0.00000
    178       2.0434      0.00000
    179       2.1362      0.00000
```

The potential at each atom's core, in eV, is compared with that at the same site of the crystal. The atoms marked as inner give the shift between the two zeros, and the others show how far the face's influence reaches.

| Atom | Height (Å) | In the slab | In the crystal | Shift | Inner |
| --- | --- | --- | --- | --- | --- |
| F 5 | −5.59 | −124.425 | −120.029 | −4.397 |  |
| F 6 | −5.58 | −124.428 | −119.872 | −4.556 |  |
| F 7 | −5.27 | −124.275 | −119.867 | −4.408 |  |
| F 8 | −5.26 | −124.269 | −120.080 | −4.189 |  |
| Mg 33 | −4.73 | −45.852 | −41.013 | −4.840 |  |
| Mg 34 | −4.73 | −45.845 | −40.999 | −4.846 |  |
| F 11 | −4.46 | −124.781 | −120.175 | −4.606 |  |
| F 12 | −4.46 | −124.782 | −120.115 | −4.667 |  |
| Mg 35 | −4.39 | −45.849 | −41.041 | −4.807 |  |
| Mg 36 | −4.38 | −45.839 | −41.016 | −4.823 |  |
| F 10 | −3.82 | −124.544 | −120.210 | −4.334 |  |
| F 9 | −3.82 | −124.551 | −120.160 | −4.391 |  |
| Mg 37 | −3.72 | −45.709 | −40.932 | −4.777 |  |
| Mg 38 | −3.72 | −45.709 | −40.961 | −4.748 |  |
| F 13 | −3.54 | −124.832 | −120.081 | −4.750 |  |
| F 14 | −3.53 | −124.810 | −120.087 | −4.723 |  |
| F 15 | −2.95 | −124.403 | −119.894 | −4.509 |  |
| F 16 | −2.94 | −124.392 | −119.904 | −4.488 |  |
| F 17 | −1.83 | −123.950 | −119.682 | −4.267 | yes |
| F 18 | −1.82 | −123.944 | −119.729 | −4.215 | yes |
| Mg 39 | −1.03 | −44.487 | −40.264 | −4.223 | yes |
| Mg 40 | −1.02 | −44.494 | −40.272 | −4.222 | yes |
| Sn 43 | −0.93 | −87.096 | −82.981 | −4.115 | yes |
| Sn 44 | −0.90 | −87.072 | −82.952 | −4.120 | yes |
| F 19 | −0.65 | −123.823 | −119.653 | −4.171 | yes |
| F 20 | −0.64 | −123.793 | −119.632 | −4.160 | yes |
| F 21 | −0.37 | −123.849 | −119.694 | −4.155 | yes |
| F 22 | −0.35 | −123.795 | −119.644 | −4.151 | yes |
| F 23 | 0.72 | −123.245 | −119.228 | −4.017 | yes |
| F 24 | 0.74 | −123.439 | −119.414 | −4.024 | yes |
| O 1 | 0.92 | −124.889 | −120.902 | −3.987 | yes |
| O 2 | 0.95 | −124.927 | −120.923 | −4.004 | yes |
| Sn 45 | 1.94 | −86.535 | −82.578 | −3.957 | yes |
| Sn 46 | 1.99 | −86.464 | −82.513 | −3.952 | yes |
| Sn 47 | 2.11 | −86.356 | −82.403 | −3.953 | yes |
| Sn 48 | 2.22 | −86.346 | −82.386 | −3.960 | yes |
| O 3 | 3.17 | −124.628 | −120.795 | −3.833 |  |
| O 4 | 3.30 | −124.622 | −120.871 | −3.751 |  |
| F 25 | 3.34 | −123.577 | −119.574 | −4.003 |  |
| F 26 | 3.36 | −123.600 | −119.459 | −4.141 |  |
| F 27 | 4.42 | −123.103 | −119.284 | −3.819 |  |
| Sn 49 | 4.58 | −86.383 | −82.531 | −3.852 |  |
| F 29 | 4.68 | −123.115 | −119.097 | −4.019 |  |
| F 28 | 4.93 | −123.184 | −119.303 | −3.881 |  |
| Mg 41 | 5.08 | −43.844 | −40.237 | −3.607 |  |
| Sn 50 | 5.13 | −86.472 | −82.551 | −3.920 |  |
| Mg 42 | 5.18 | −44.078 | −40.616 | −3.461 |  |
| F 31 | 5.80 | −122.326 | −119.899 | −2.426 |  |
| F 30 | 5.81 | −122.445 | −118.601 | −3.844 |  |
| F 32 | 5.95 | −122.360 | −119.874 | −2.486 |  |

The 18 inner atoms' mean shift is −4.092 eV, with a scatter of 0.031 about a slope that, if it went on, would drop 0.46 eV from the middle to a side.

No band edges are taken from this face, since its two sides differ, and its middle holds a field of about 0.08 V/Å, in a slab 12 Å thick. Its own highest filled level lies 4.61 and 6.08 eV under the vacuum below and above.

## Other orderings of this polymorph

### F1-4

It stands for 13% of the weight at 300 K. For its crystal VASP printed:

```
 average (electrostatic) potential at core
       1-121.0946       2-120.7008       3-120.7878       4-120.2744       5-119.9485
       6-119.9569       7-119.8215       8-119.7643       9-119.6833      10-120.0269
      11-119.7832      12-119.6039      13-119.4365      14-119.4350      15-119.5476
      16-119.9818      17-119.2374      18-119.3650      19-119.9847      20-119.9971
      21-119.7582      22-119.8607      23-119.9699      24-120.1183      25-119.3054
      26-119.7365      27-120.0118      28-119.6110      29-119.8204      30-119.4879
      31-119.6617      32-119.3689      33 -40.9709      34 -40.5766      35 -40.3976
      36 -40.7960      37 -40.9610      38 -40.4470      39 -40.2345      40 -40.0741
      41 -40.7548      42 -40.3358      43 -82.8470      44 -82.6705      45 -82.9745
      46 -82.6695      47 -83.0958      48 -82.9330      49 -82.4401      50 -82.3982

 k-point     8 :       0.0000    0.0000    0.5000
  band No.  band energies     occupation 
    174       2.0077      2.00000
    175       2.4707      2.00000
    176       2.5059      2.00000
    177       5.1510      0.00000
    178       5.3569      0.00000
    179       5.9270      0.00000
```

With the k-points of its band structure as well, its valence top is 2.506 eV, and its gap is 2.645 eV.

#### The (011) face of F1-4

The slab has 100 atoms in 2 repeats of the crystal, and as cut is 15.0 Å thick. No thicker one was run in DFT.

This is VASP's electrostatic energy of an electron, averaged over planes, on the slab's own zero. Each pair is a height above the slab's middle in Å and the energy in eV.

```
−14.15 4.052; −13.65 4.052; −13.15 4.053; −12.65 4.053; −12.15 4.054; −11.65 4.054; −11.15 4.055; −10.65 4.053; −10.15 4.044; −9.65 4.005; −9.15 3.847; −8.65 3.237; −8.15 1.242; −7.65 −2.402; −7.15 −5.920; −6.65 −3.442; −6.15 −3.768; −5.65 −4.137; −5.15 −4.041; −4.65 −2.643; −4.15 −3.333; −3.65 −4.637; −3.15 −3.811; −2.65 −2.222; −2.15 −4.785; −1.65 −5.258; −1.15 −2.909; −0.65 −2.365; −0.15 −1.181; 0.35 −3.690; 0.85 −6.717; 1.35 −3.569; 1.85 −3.582; 2.35 −4.839; 2.85 −3.554; 3.35 −2.319; 3.85 −3.207; 4.35 −4.370; 4.85 −3.830; 5.35 −2.983; 5.85 −5.054; 6.35 −4.788; 6.85 −2.167; 7.35 −0.435; 7.85 3.229; 8.35 4.266; 8.85 4.430; 9.35 4.459; 9.85 4.463; 10.35 4.463; 10.85 4.461; 11.35 4.460; 11.85 4.459; 12.35 4.458; 12.85 4.458; 13.35 4.457; 13.85 4.457; 14.35 4.457
```

The vacuum level, read 1.5 Å from the cell's edge, is 4.053 eV below the slab and 4.457 above it. It changes by 0.001 eV over the next 0.7 Å inward.

VASP printed the potential at each atom's core, and the levels at the k-points of the slab's highest filled one and its lowest empty one:

```
 average (electrostatic) potential at core
       1-124.5002       2-124.6061       3-123.9087       4-124.7996       5-124.4461
       6-124.5158       7-124.1758       8-124.8197       9-122.8271      10-122.8932
      11-122.9759      12-122.9442      13-123.3965      14-123.9265      15-123.4654
      16-123.3441      17-123.7083      18-123.3984      19-123.7104      20-123.1690
      21-123.7200      22-123.2898      23-123.4333      24-123.3467      25-123.7521
      26-123.3608      27-123.6133      28-123.3346      29-122.9418      30-123.6323
      31-123.3408      32-123.5159      33-123.5775      34-123.7162      35-123.0626
      36-123.5795      37-123.7173      38-123.0490      39-123.8165      40-123.1052
      41-123.1907      42-123.6670      43-123.5605      44-123.0171      45-123.5188
      46-123.3913      47-123.5125      48-123.2033      49-123.4814      50-122.9025
      51-124.0469      52-123.6633      53-123.7172      54-123.4029      55-123.1933
      56-123.3563      57-122.2743      58-123.3913      59-123.1057      60-122.6803
      61-123.6289      62-121.8079      63-122.3198      64-121.5234      65 -44.8138
      66 -43.7854      67 -44.5627      68 -44.1932      69 -44.3015      70 -44.1603
      71 -43.9175      72 -44.0299      73 -44.5514      74 -44.6702      75 -44.6452
      76 -43.7235      77 -44.4894      78 -44.4700      79 -44.1918      80 -43.9174
      81 -43.8481      82 -44.0009      83 -43.5872      84 -43.8684      85 -86.4774
      86 -86.2480      87 -86.7137      88 -86.3689      89 -86.8097      90 -86.6458
      91 -86.6596      92 -86.4468      93 -86.1443      94 -86.4353      95 -86.5885
      96 -86.1289      97 -86.8744      98 -86.7998      99 -86.7320     100 -86.7937

 k-point     1 :       0.0000    0.0000    0.0000
  band No.  band energies     occupation 
    350      -1.5548      2.00000
    351      -1.2954      2.00000
    352      -1.2553      2.00000
    353       1.4265      0.00000
    354       1.5528      0.00000
    355       1.7609      0.00000
```

The potential at each atom's core, in eV, is compared with that at the same site of the crystal. The atoms marked as inner give the shift between the two zeros, and the others show how far the face's influence reaches.

| Atom | Height (Å) | In the slab | In the crystal | Shift | Inner |
| --- | --- | --- | --- | --- | --- |
| Sn 87 | −7.67 | −86.714 | −82.847 | −3.867 |  |
| Sn 85 | −7.39 | −86.477 | −82.440 | −4.037 |  |
| O 2 | −7.37 | −124.606 | −120.788 | −3.818 |  |
| Sn 86 | −7.26 | −86.248 | −82.669 | −3.579 |  |
| F 9 | −7.06 | −122.827 | −120.027 | −2.800 |  |
| O 1 | −7.05 | −124.500 | −120.701 | −3.799 |  |
| F 10 | −6.97 | −122.893 | −119.365 | −3.528 |  |
| F 11 | −6.84 | −122.976 | −120.118 | −2.858 |  |
| Mg 65 | −6.53 | −44.814 | −40.971 | −3.843 |  |
| F 12 | −6.42 | −122.944 | −119.369 | −3.575 |  |
| F 13 | −6.10 | −123.397 | −119.548 | −3.849 |  |
| F 14 | −6.02 | −123.927 | −119.970 | −3.957 |  |
| F 15 | −5.96 | −123.465 | −119.820 | −3.645 |  |
| Sn 88 | −5.70 | −86.369 | −82.398 | −3.971 |  |
| O 3 | −5.47 | −123.909 | −120.274 | −3.634 |  |
| Mg 66 | −5.47 | −43.785 | −40.074 | −3.711 |  |
| F 16 | −5.34 | −123.344 | −119.435 | −3.909 |  |
| Mg 67 | −5.30 | −44.563 | −40.755 | −3.808 |  |
| Mg 68 | −5.30 | −44.193 | −40.577 | −3.617 |  |
| F 17 | −5.07 | −123.708 | −119.997 | −3.711 |  |
| F 18 | −4.89 | −123.398 | −119.683 | −3.715 |  |
| F 19 | −4.65 | −123.710 | −119.985 | −3.726 |  |
| Mg 69 | −4.50 | −44.301 | −40.447 | −3.854 |  |
| F 20 | −4.34 | −123.169 | −119.436 | −3.733 |  |
| F 21 | −4.10 | −123.720 | −119.783 | −3.937 |  |
| Mg 70 | −3.87 | −44.160 | −40.398 | −3.763 |  |
| F 22 | −3.74 | −123.290 | −119.604 | −3.686 |  |
| F 23 | −3.74 | −123.433 | −119.758 | −3.675 |  |
| F 24 | −3.73 | −123.347 | −119.737 | −3.610 |  |
| Mg 71 | −3.61 | −43.917 | −40.234 | −3.683 |  |
| Sn 89 | −3.52 | −86.810 | −83.096 | −3.714 |  |
| Mg 72 | −3.44 | −44.030 | −40.336 | −3.694 |  |
| F 25 | −3.14 | −123.752 | −119.982 | −3.770 |  |
| F 26 | −3.12 | −123.361 | −119.662 | −3.699 |  |
| F 27 | −3.03 | −123.613 | −119.822 | −3.792 |  |
| F 28 | −2.79 | −123.335 | −119.611 | −3.724 | yes |
| F 29 | −2.41 | −122.942 | −119.237 | −3.704 | yes |
| O 4 | −2.27 | −124.800 | −121.095 | −3.705 | yes |
| F 30 | −2.12 | −123.632 | −119.957 | −3.675 | yes |
| Mg 73 | −2.11 | −44.551 | −40.796 | −3.755 | yes |
| F 31 | −1.92 | −123.341 | −119.488 | −3.853 | yes |
| F 32 | −1.90 | −123.516 | −119.764 | −3.752 | yes |
| F 33 | −1.70 | −123.578 | −119.948 | −3.629 | yes |
| Sn 90 | −1.65 | −86.646 | −82.933 | −3.713 | yes |
| Sn 91 | −1.51 | −86.660 | −82.975 | −3.685 | yes |
| Sn 92 | −1.31 | −86.447 | −82.671 | −3.776 | yes |
| F 34 | −0.75 | −123.716 | −120.012 | −3.704 | yes |
| F 35 | −0.69 | −123.063 | −119.305 | −3.757 | yes |
| Mg 74 | −0.58 | −44.670 | −40.961 | −3.709 | yes |
| F 36 | −0.37 | −123.579 | −119.861 | −3.719 | yes |
| O 5 | 0.37 | −124.446 | −120.701 | −3.745 | yes |
| Sn 93 | 0.40 | −86.144 | −82.440 | −3.704 | yes |
| Sn 94 | 0.61 | −86.435 | −82.669 | −3.766 | yes |
| F 37 | 0.84 | −123.717 | −120.027 | −3.690 | yes |
| F 38 | 0.87 | −123.049 | −119.365 | −3.684 | yes |
| Sn 95 | 0.90 | −86.588 | −82.847 | −3.742 | yes |
| F 39 | 0.95 | −123.817 | −120.118 | −3.698 | yes |
| Mg 75 | 0.96 | −44.645 | −40.971 | −3.674 | yes |
| O 6 | 1.06 | −124.516 | −120.788 | −3.728 | yes |
| F 40 | 1.31 | −123.105 | −119.369 | −3.736 | yes |
| F 41 | 1.90 | −123.191 | −119.548 | −3.643 | yes |
| F 42 | 1.91 | −123.667 | −119.970 | −3.697 | yes |
| F 43 | 2.01 | −123.561 | −119.820 | −3.740 | yes |
| Sn 96 | 2.22 | −86.129 | −82.398 | −3.731 | yes |
| Mg 76 | 2.39 | −43.724 | −40.074 | −3.649 | yes |
| O 7 | 2.42 | −124.176 | −120.274 | −3.901 | yes |
| F 44 | 2.48 | −123.017 | −119.435 | −3.582 | yes |
| F 45 | 2.62 | −123.519 | −119.997 | −3.522 | yes |
| Mg 77 | 2.63 | −44.489 | −40.755 | −3.735 | yes |
| Mg 78 | 2.63 | −44.470 | −40.577 | −3.893 | yes |
| F 46 | 2.86 | −123.391 | −119.683 | −3.708 |  |
| F 47 | 3.27 | −123.513 | −119.985 | −3.528 |  |
| Mg 79 | 3.38 | −44.192 | −40.447 | −3.745 |  |
| F 48 | 3.41 | −123.203 | −119.436 | −3.767 |  |
| F 49 | 3.83 | −123.481 | −119.783 | −3.698 |  |
| Mg 80 | 3.89 | −43.917 | −40.398 | −3.520 |  |
| F 50 | 4.13 | −122.903 | −119.604 | −3.299 |  |
| F 52 | 4.19 | −123.663 | −119.737 | −3.927 |  |
| Mg 81 | 4.26 | −43.848 | −40.234 | −3.614 |  |
| F 51 | 4.30 | −124.047 | −119.758 | −4.289 |  |
| Mg 82 | 4.45 | −44.001 | −40.336 | −3.665 |  |
| Sn 97 | 4.46 | −86.874 | −83.096 | −3.779 |  |
| F 54 | 4.78 | −123.403 | −119.662 | −3.741 |  |
| F 55 | 4.81 | −123.193 | −119.822 | −3.372 |  |
| F 53 | 4.82 | −123.717 | −119.982 | −3.735 |  |
| F 56 | 5.13 | −123.356 | −119.611 | −3.745 |  |
| F 57 | 5.33 | −122.274 | −119.237 | −3.037 |  |
| F 58 | 5.41 | −123.391 | −119.957 | −3.434 |  |
| O 8 | 5.72 | −124.820 | −121.095 | −3.725 |  |
| F 60 | 5.90 | −122.680 | −119.764 | −2.916 |  |
| Mg 83 | 5.93 | −43.587 | −40.796 | −2.791 |  |
| F 59 | 5.97 | −123.106 | −119.488 | −3.618 |  |
| Sn 98 | 6.21 | −86.800 | −82.933 | −3.867 |  |
| F 61 | 6.26 | −123.629 | −119.948 | −3.680 |  |
| Sn 99 | 6.41 | −86.732 | −82.975 | −3.757 |  |
| Sn 100 | 6.44 | −86.794 | −82.671 | −4.123 |  |
| Mg 84 | 7.00 | −43.868 | −40.961 | −2.907 |  |
| F 63 | 7.18 | −122.320 | −119.305 | −3.014 |  |
| F 62 | 7.20 | −121.808 | −120.012 | −1.796 |  |
| F 64 | 7.44 | −121.523 | −119.861 | −1.663 |  |

The 35 inner atoms' mean shift is −3.718 eV, with a scatter of 0.071 about a slope that, if it went on, would drop 0.02 eV from the middle to a side.

So the crystal's valence top lies at 2.506 + (−3.718) = −1.212 eV on the slab's zero. The ionisation energy is 4.255 − (−1.212) = 5.467 eV, as the mean of 5.27 below and 5.67 above. The electron affinity is that less the gap, 5.467 − 2.645 = 2.822 eV.

At each point of the relaxation the driver returned the mean vacuum level and the held cores' mean potential, in eV.

| Point | Vacuum | Cores | Difference |
| --- | --- | --- | --- |
| 1 | 4.248 | −102.577 | 106.825 |
| 2 | 4.255 | −102.597 | 106.852 |

For both energies the error in eV is 0.071 for the inner cores' scatter, 0.024 for the field inside and 0.027 for the last step of the relaxation, which combine as √(0.071² + 0.024² + 0.027²) = 0.080. The slab's highest filled level lies 0.04 eV below the crystal's valence top. Within the atoms' spheres it is 37% Sn s, 25% O p and 19% Sn p, with 1% on the 34% of the atoms that lie within 2.5 Å of the outermost. The slab's lowest empty level lies 0.01 eV below the crystal's conduction bottom. Within the atoms' spheres it is 66% Sn p, 13% F p and 8% Sn d, with 22% on the 34% of the atoms that lie within 2.5 Å of the outermost.

These are the states per eV and atom near the edges, by slices of height in Å. Energies are in eV from the crystal's valence top.

| Energy | −7.7 to −5.5 | −5.5 to −3.3 | −3.3 to −1.1 | −1.1 to 1.1 | 1.1 to 3.3 | 3.3 to 5.5 | 5.5 to 7.7 |
| --- | --- | --- | --- | --- | --- | --- | --- |
| −2.44 | 0.319 | 0.262 | 0.144 | 0.200 | 0.091 | 0.058 | 0.504 |
| −2.24 | 0.155 | 0.041 | 0.090 | 0.111 | 0.057 | 0.056 | 0.108 |
| −2.04 | 0.104 | 0.033 | 0.096 | 0.114 | 0.061 | 0.048 | 0.068 |
| −1.84 | 0.077 | 0.019 | 0.085 | 0.221 | 0.096 | 0.024 | 0.032 |
| −1.64 | 0.176 | 0.032 | 0.104 | 0.183 | 0.081 | 0.028 | 0.045 |
| −1.44 | 0.128 | 0.036 | 0.122 | 0.121 | 0.055 | 0.109 | 0.318 |
| −1.24 | 0.195 | 0.053 | 0.123 | 0.191 | 0.101 | 0.187 | 0.469 |
| −1.04 | 0.334 | 0.066 | 0.048 | 0.088 | 0.055 | 0.071 | 0.168 |
| −0.84 | 0.342 | 0.053 | 0.081 | 0.132 | 0.089 | 0.015 | 0.015 |
| −0.64 | 0.131 | 0.056 | 0.167 | 0.284 | 0.147 | 0.025 | 0.016 |
| −0.44 | 0.068 | 0.037 | 0.112 | 0.209 | 0.093 | 0.024 | 0.015 |
| −0.24 | 0.026 | 0.015 | 0.033 | 0.076 | 0.045 | 0.009 | 0.005 |
| −0.04 | 0.001 | 0.006 | 0.040 | 0.088 | 0.053 | 0.007 | 0.002 |
| 0.16 | 0.000 | 0.001 | 0.004 | 0.009 | 0.005 | 0.001 | 0.000 |
| 0.36 | 0.000 | 0.000 | 0.000 | 0.000 | 0.000 | 0.000 | 0.000 |
| 0.56 | 0.000 | 0.000 | 0.000 | 0.000 | 0.000 | 0.000 | 0.000 |
| 0.76 | 0.000 | 0.000 | 0.000 | 0.000 | 0.000 | 0.000 | 0.000 |
| 0.96 | 0.000 | 0.000 | 0.000 | 0.000 | 0.000 | 0.000 | 0.000 |
| 1.16 | 0.000 | 0.000 | 0.000 | 0.000 | 0.000 | 0.000 | 0.000 |
| 1.36 | 0.000 | 0.000 | 0.000 | 0.000 | 0.000 | 0.000 | 0.000 |
| 1.56 | 0.000 | 0.000 | 0.000 | 0.000 | 0.000 | 0.000 | 0.000 |
| 1.76 | 0.000 | 0.000 | 0.000 | 0.000 | 0.000 | 0.000 | 0.000 |
| 1.96 | 0.000 | 0.000 | 0.000 | 0.000 | 0.000 | 0.000 | 0.000 |
| 2.16 | 0.000 | 0.000 | 0.000 | 0.000 | 0.000 | 0.000 | 0.000 |
| 2.36 | 0.000 | 0.000 | 0.000 | 0.000 | 0.000 | 0.000 | 0.000 |
| 2.56 | 0.012 | 0.005 | 0.016 | 0.020 | 0.006 | 0.000 | 0.000 |
| 2.76 | 0.081 | 0.021 | 0.041 | 0.047 | 0.016 | 0.005 | 0.003 |
| 2.96 | 0.114 | 0.027 | 0.085 | 0.142 | 0.065 | 0.047 | 0.026 |
| 3.16 | 0.015 | 0.005 | 0.032 | 0.066 | 0.031 | 0.028 | 0.019 |
| 3.36 | 0.041 | 0.024 | 0.033 | 0.034 | 0.021 | 0.030 | 0.065 |
| 3.56 | 0.117 | 0.061 | 0.093 | 0.108 | 0.075 | 0.117 | 0.307 |
| 3.76 | 0.158 | 0.071 | 0.131 | 0.157 | 0.081 | 0.068 | 0.127 |
| 3.96 | 0.163 | 0.060 | 0.122 | 0.149 | 0.074 | 0.078 | 0.165 |
| 4.16 | 0.161 | 0.048 | 0.112 | 0.142 | 0.071 | 0.107 | 0.210 |
| 4.36 | 0.123 | 0.053 | 0.110 | 0.140 | 0.075 | 0.076 | 0.142 |
| 4.56 | 0.177 | 0.068 | 0.117 | 0.117 | 0.050 | 0.057 | 0.131 |
| 4.76 | 0.228 | 0.076 | 0.135 | 0.149 | 0.069 | 0.092 | 0.227 |
| 4.96 | 0.227 | 0.090 | 0.178 | 0.202 | 0.093 | 0.109 | 0.257 |

## Limits

The faces are clean and in vacuum. Water, adsorbates or another termination add dipoles, which would move these levels. Spin–orbit coupling is left out, and would move an edge that lies on a heavy element. (001) gives no band edges, since its two sides differ, and its middle holds a field of about 0.08 V/Å, in a slab 12 Å thick.
